# Isotope shifts of the vibrations: MnSnOF6, polymorph S3

The nominal charges in MnSnOF6 are Mn +4, Sn +4, O -2 and F -1.

The modes are from r²SCAN+rVV10 with a Hubbard U of 2.57 eV on Mn, in our DFT code. The log of the vibrations tells of the spins and the U.

Changing an isotope changes the masses and leaves the force constants alone, so the shifts show which atoms each line belongs to. The dynamical matrix was built again from the force constants that were calculated for the vibrations at Γ, with each of the elements below in turn given another mass, and modes were paired by the overlap of their eigenvectors. A star marks a pair whose squared overlap is under 0.7, where the new mass mixes neighbouring modes and the shift means little. The masses are physical constants.

| Element | Usual mass (amu) | Substituted mass (amu) |
| --- | --- | --- |
| O | 15.999 | 17.999 |
| Sn | 118.710 | 123.905 |

| cm⁻¹ | Symmetry | O's share (%), and shift with ¹⁸O (cm⁻¹) | Sn's share (%), and shift with ¹²⁴Sn (cm⁻¹) |
| --- | --- | --- | --- |
| 20.8 | A | 31, -0.40 | 3, -0.01 |
| 60.7 | A | 22, -0.90 | 9, -0.13 |
| 64.9 | A | 13, -0.43 | 6, -0.08 |
| 75.5 | A | 14, -0.58 | 4, -0.07 |
| 85.4 | A | 1, -0.07 | 39, -0.73 |
| 90.4 | A | 18, -0.89 | 18, -0.35 |
| 99.9 | A | 43, -2.71 | 4, -0.09 |
| 103.6 | A | 36, -2.30 | 4, -0.08 |
| 124.2 | A | 15, -1.07 | 11, -0.31 |
| 134.9 | A | 47, -3.84 | 2, -0.06 |
| 141.4 | A | 23, -1.88 | 21, -0.67 |
| 148.2 | A | 5, -0.54 | 2, -0.05 |
| 148.8 | A | 4, -0.26 | 4, -0.13 |
| 154.6 | A | 24, -2.53 | 4, -0.12 |
| 161.4 | A | 19, -2.00 | 8, -0.31 |
| 163.0 | A | 19, -1.44 | 8, -0.26 |
| 169.0 | A | 11, -1.54* | 9, -0.36 |
| 170.1 | A | 11, -1.26* | 14, -0.42 |
| 175.7 | A | 24, -2.50* | 4, -0.10 |
| 175.8 | A | 7, -0.20 | 12, -0.51 |
| 192.1 | A | 16, -2.20* | 6, -0.26 |
| 192.8 | A | 10, -1.08 | 3, -0.12 |
| 195.1 | A | 19, -0.95 | 7, -0.31 |
| 207.1 | A | 16, -1.57 | 5, -0.23 |
| 219.0 | A | 8, -1.03 | 30, -1.44 |
| 226.2 | A | 7, -0.74 | 10, -0.41 |
| 227.7 | A | 3, -0.31 | 1, -0.04 |
| 236.4 | A | 3, -0.40 | 2, -0.08 |
| 244.5 | A | 5, -0.58 | 16, -0.89 |
| 255.7 | A | 4, -0.47 | 11, -0.56 |
| 261.4 | A | 3, -0.39 | 9, -0.51 |
| 262.2 | A | 2, -0.21 | 9, -0.51 |
| 272.8 | A | 1, -0.12 | 29, -1.65 |
| 274.4 | A | 0, -0.05 | 27, -1.53 |
| 282.9 | A | 1, -0.10 | 3, -0.23 |
| 286.4 | A | 1, -0.18 | 14, -0.84 |
| 295.6 | A | 0, 0.00 | 14, -0.84 |
| 301.3 | A | 0, -0.07 | 6, -0.35 |
| 460.6 | A | 0, -0.02 | 0, -0.01 |
| 461.0 | A | 0, 0.00 | 0, -0.01 |
| 488.8 | A | 0, -0.01 | 0, -0.01 |
| 490.9 | A | 0, -0.01 | 0, -0.02 |
| 540.6 | A | 0, -0.01 | 17, -1.88 |
| 544.0 | A | 0, 0.00 | 17, -1.91 |
| 560.1 | A | 0, 0.00 | 15, -1.79 |
| 561.5 | A | 0, 0.00 | 15, -1.80 |
| 569.5 | A | 0, -0.01 | 14, -1.70 |
| 616.1 | A | 0, -0.01 | 0, -0.01 |
| 618.3 | A | 0, -0.01 | 0, -0.01 |
| 637.8 | A | 0, -0.01 | 17, -2.23 |
| 1599.5 | A | 100, -91.49 | 0, 0.00 |

For a small change of mass, or a mode that the element dominates, and unless the mode mixes with a near one of its own symmetry, a shift is close to ω[√(1 − s(1 − m/m′)) − 1], where m and m′ are the two masses and s is the element's share of the kinetic energy. That is exact for a diatomic molecule, and for any mode to first order in the change of mass. For the mode at 1599 cm⁻¹ (A) with ¹⁸O that is 1599.5 × [√(1 − 1.000 × 0.1111) − 1] = -91.49 cm⁻¹, against -91.49 from the whole matrix. The shifts are harmonic, and leave out the change of volume and the disorder of a mixture of isotopes.

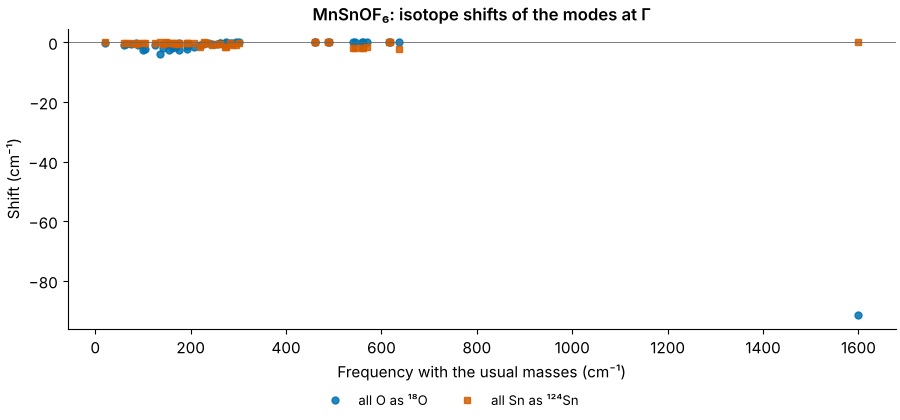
How far each real mode at Γ of polymorph S3 of MnSnOF6 moves when all atoms of one element are given another isotope's mass.
